# Raman spectra of a single crystal: K12Mg4Zn3Sn5F36, polymorph S57

The nominal charges in K12Mg4Zn3Sn5F36 are K +1, Mg +2, Zn +2, Sn +2 and F -1.

The modes are from r²SCAN+rVV10, and the response to a field from r²SCAN, in our DFT code.

A single crystal shows a mode's Raman tensor entry by entry. With the laser polarised along i and the analyser along j, a line's area goes as the square of the entry ij, summed over a degenerate mode's partners, times (ν₀ − ν)⁴ (n + 1)/ν, as in a powder. The tensors are those calculated for the Raman spectrum, in the Cartesian axes of the relaxed cell, and are printed in its log.

The largest area is that of the mode at 70 cm⁻¹ (A) in the geometry zz, where the squared entry is 0.1584 Å⁴/amu. With that as 100, at 532 nm and 300 K, the areas are:

| cm⁻¹ | Symmetry | xx | yy | zz | yz | xz | xy |
| --- | --- | --- | --- | --- | --- | --- | --- |
| 39.4 | A | 20.4 | 17.2 | 0.8 | 18.4 | 1.1 | 0.1 |
| 49.3 | A | 13.4 | 1.4 | 24.4 | 0.0 | 0.9 | 0.1 |
| 54.5 | A | 1.7 | 0.0 | 7.7 | 3.7 | 0.0 | 2.1 |
| 58.6 | A | 8.4 | 15.4 | 4.0 | 0.0 | 2.2 | 9.7 |
| 62.1 | A | 0.0 | 0.3 | 59.8 | 4.4 | 4.3 | 2.8 |
| 64.1 | A | 1.0 | 0.5 | 7.0 | 6.9 | 4.9 | 11.8 |
| 68.1 | A | 0.6 | 1.4 | 31.4 | 28.5 | 10.1 | 11.4 |
| 69.3 | A | 1.8 | 4.2 | 26.1 | 16.3 | 3.1 | 14.4 |
| 69.7 | A | 0.6 | 0.9 | 100.0 | 3.5 | 14.4 | 0.3 |
| 73.0 | A | 0.4 | 3.9 | 38.7 | 35.4 | 8.3 | 15.0 |
| 76.8 | A | 1.8 | 2.2 | 1.8 | 0.4 | 0.1 | 0.1 |
| 79.1 | A | 0.1 | 0.2 | 4.4 | 0.1 | 2.5 | 2.4 |
| 81.7 | A | 0.0 | 0.8 | 3.1 | 0.1 | 0.1 | 0.2 |
| 84.1 | A | 3.2 | 2.2 | 0.3 | 2.0 | 0.5 | 0.2 |
| 86.9 | A | 2.6 | 12.3 | 9.3 | 0.1 | 3.6 | 0.1 |
| 89.1 | A | 0.8 | 0.4 | 2.1 | 6.2 | 2.9 | 0.1 |
| 89.8 | A | 0.0 | 0.6 | 4.3 | 0.6 | 0.4 | 0.4 |
| 90.5 | A | 0.2 | 0.4 | 0.1 | 0.3 | 0.0 | 0.3 |
| 93.0 | A | 0.7 | 1.1 | 3.6 | 2.3 | 2.8 | 1.7 |
| 95.7 | A | 0.1 | 0.5 | 3.3 | 1.1 | 2.3 | 0.2 |
| 96.5 | A | 0.1 | 0.0 | 9.9 | 0.6 | 2.5 | 0.3 |
| 99.0 | A | 3.1 | 1.7 | 0.2 | 1.5 | 1.1 | 0.4 |
| 100.6 | A | 0.1 | 0.1 | 1.2 | 0.7 | 0.8 | 0.1 |
| 101.5 | A | 1.3 | 0.5 | 0.1 | 0.1 | 0.1 | 1.8 |
| 102.9 | A | 0.1 | 10.9 | 22.0 | 3.7 | 2.1 | 0.1 |
| 105.4 | A | 0.3 | 3.9 | 1.1 | 0.5 | 3.0 | 4.7 |
| 107.1 | A | 1.2 | 0.0 | 0.7 | 0.4 | 0.1 | 2.5 |
| 108.3 | A | 0.1 | 0.1 | 16.9 | 7.6 | 1.5 | 1.3 |
| 109.2 | A | 0.0 | 0.7 | 0.2 | 0.2 | 0.0 | 0.0 |
| 111.6 | A | 0.0 | 0.0 | 17.1 | 2.6 | 1.0 | 2.5 |
| 112.9 | A | 0.4 | 0.1 | 3.9 | 2.1 | 1.0 | 0.1 |
| 113.6 | A | 1.8 | 0.3 | 0.2 | 0.2 | 0.0 | 0.1 |
| 114.0 | A | 0.0 | 0.5 | 1.1 | 0.0 | 1.6 | 1.0 |
| 116.8 | A | 1.3 | 1.8 | 0.2 | 0.4 | 0.2 | 0.8 |
| 118.1 | A | 0.4 | 2.7 | 0.3 | 0.1 | 1.1 | 0.0 |
| 118.6 | A | 0.0 | 0.0 | 12.4 | 0.8 | 0.9 | 0.2 |
| 120.1 | A | 0.0 | 0.0 | 0.5 | 0.1 | 0.0 | 0.0 |
| 121.3 | A | 0.2 | 1.1 | 0.0 | 0.8 | 0.0 | 2.3 |
| 122.1 | A | 0.3 | 0.1 | 9.3 | 3.5 | 0.1 | 2.9 |
| 123.1 | A | 0.9 | 0.3 | 27.4 | 0.5 | 3.4 | 0.0 |
| 124.0 | A | 1.7 | 0.5 | 0.0 | 0.3 | 0.0 | 0.0 |
| 126.1 | A | 0.3 | 0.0 | 8.9 | 0.5 | 0.6 | 0.5 |
| 127.3 | A | 0.8 | 4.3 | 0.3 | 0.1 | 1.0 | 1.0 |
| 129.2 | A | 0.0 | 1.0 | 2.2 | 0.3 | 0.6 | 1.0 |
| 129.7 | A | 1.1 | 5.8 | 8.2 | 0.4 | 1.7 | 0.0 |
| 130.7 | A | 1.2 | 0.5 | 2.2 | 0.5 | 0.4 | 0.1 |
| 132.2 | A | 0.4 | 0.4 | 8.7 | 0.0 | 0.3 | 0.0 |
| 133.0 | A | 0.4 | 0.1 | 0.3 | 0.0 | 0.0 | 0.0 |
| 134.6 | A | 0.7 | 0.7 | 0.3 | 0.1 | 0.3 | 0.1 |
| 135.3 | A | 0.1 | 0.4 | 0.1 | 0.2 | 0.1 | 0.6 |
| 136.1 | A | 0.1 | 0.1 | 0.7 | 0.6 | 0.1 | 1.2 |
| 137.2 | A | 2.6 | 1.0 | 0.5 | 0.4 | 0.1 | 0.0 |
| 138.7 | A | 0.0 | 0.4 | 0.5 | 0.2 | 0.0 | 0.3 |
| 139.5 | A | 0.1 | 0.1 | 1.0 | 0.1 | 0.5 | 0.3 |
| 140.3 | A | 2.0 | 0.1 | 0.3 | 1.3 | 0.3 | 0.7 |
| 143.1 | A | 0.1 | 0.1 | 0.1 | 0.7 | 0.2 | 0.4 |
| 143.9 | A | 0.4 | 0.2 | 16.5 | 3.2 | 1.9 | 2.0 |
| 146.5 | A | 0.1 | 0.7 | 6.2 | 0.1 | 0.2 | 0.0 |
| 146.8 | A | 0.1 | 0.7 | 1.2 | 0.0 | 0.1 | 0.0 |
| 149.3 | A | 0.4 | 0.0 | 6.7 | 0.7 | 2.1 | 0.1 |
| 150.1 | A | 0.0 | 0.0 | 8.4 | 0.5 | 0.3 | 0.0 |
| 150.7 | A | 1.0 | 0.4 | 0.4 | 0.0 | 0.4 | 0.2 |
| 151.5 | A | 2.6 | 0.8 | 4.2 | 0.3 | 0.0 | 0.7 |
| 152.1 | A | 0.0 | 0.2 | 7.2 | 2.0 | 0.2 | 0.7 |
| 153.1 | A | 0.2 | 0.0 | 6.8 | 1.1 | 0.9 | 0.3 |
| 154.5 | A | 1.8 | 0.2 | 0.5 | 0.5 | 0.4 | 0.1 |
| 156.3 | A | 1.3 | 0.7 | 2.3 | 0.4 | 0.4 | 0.2 |
| 158.7 | A | 0.6 | 0.2 | 0.2 | 0.0 | 0.6 | 0.0 |
| 159.1 | A | 0.0 | 0.0 | 0.2 | 0.0 | 0.4 | 0.0 |
| 160.7 | A | 0.5 | 1.0 | 0.0 | 0.2 | 0.0 | 0.5 |
| 162.3 | A | 0.4 | 1.9 | 6.8 | 0.4 | 1.9 | 0.4 |
| 162.8 | A | 0.8 | 1.5 | 3.4 | 0.6 | 0.8 | 0.0 |
| 164.2 | A | 1.3 | 0.1 | 0.8 | 0.6 | 0.1 | 0.1 |
| 166.9 | A | 0.3 | 0.8 | 1.2 | 0.0 | 0.1 | 1.2 |
| 168.5 | A | 1.2 | 0.5 | 0.7 | 1.2 | 0.0 | 1.3 |
| 170.6 | A | 0.0 | 0.7 | 0.9 | 0.5 | 0.0 | 0.9 |
| 171.1 | A | 0.2 | 0.1 | 9.4 | 2.2 | 0.1 | 2.5 |
| 174.3 | A | 0.7 | 0.1 | 0.4 | 0.8 | 0.3 | 0.5 |
| 175.7 | A | 1.4 | 0.2 | 5.4 | 0.1 | 0.7 | 0.1 |
| 176.0 | A | 0.2 | 0.1 | 2.8 | 0.0 | 0.1 | 0.2 |
| 178.4 | A | 0.0 | 0.2 | 0.0 | 0.1 | 0.0 | 0.5 |
| 180.9 | A | 0.5 | 0.6 | 0.4 | 0.4 | 0.1 | 0.3 |
| 182.0 | A | 0.1 | 0.7 | 1.4 | 0.0 | 0.0 | 0.6 |
| 182.7 | A | 0.6 | 2.0 | 0.3 | 0.1 | 0.2 | 0.1 |
| 183.9 | A | 5.0 | 0.0 | 0.1 | 0.7 | 0.0 | 0.2 |
| 185.9 | A | 0.1 | 0.0 | 0.2 | 0.4 | 0.1 | 0.2 |
| 187.7 | A | 2.4 | 0.2 | 5.3 | 0.2 | 0.2 | 0.5 |
| 189.0 | A | 0.6 | 0.2 | 1.7 | 0.1 | 0.7 | 0.3 |
| 192.4 | A | 1.0 | 0.9 | 0.7 | 0.1 | 0.2 | 1.5 |
| 194.0 | A | 4.3 | 0.7 | 0.4 | 0.0 | 0.1 | 0.0 |
| 195.2 | A | 1.0 | 0.7 | 0.2 | 0.4 | 0.1 | 0.2 |
| 196.5 | A | 0.2 | 0.0 | 0.2 | 0.0 | 0.1 | 0.0 |
| 197.2 | A | 0.1 | 0.6 | 1.5 | 0.3 | 0.0 | 0.0 |
| 197.5 | A | 1.2 | 0.1 | 0.4 | 0.6 | 0.1 | 0.2 |
| 200.7 | A | 1.3 | 0.0 | 0.2 | 0.3 | 0.0 | 0.4 |
| 201.5 | A | 0.0 | 0.9 | 0.1 | 0.1 | 0.6 | 0.0 |
| 205.8 | A | 0.2 | 0.3 | 2.4 | 1.8 | 0.4 | 1.7 |
| 206.4 | A | 0.2 | 2.4 | 2.0 | 0.1 | 0.9 | 0.2 |
| 208.6 | A | 0.1 | 0.0 | 0.2 | 0.0 | 0.0 | 0.4 |
| 210.2 | A | 1.1 | 0.0 | 1.5 | 0.1 | 0.1 | 0.0 |
| 211.6 | A | 0.0 | 0.2 | 0.1 | 0.7 | 0.3 | 0.1 |
| 213.1 | A | 0.6 | 0.1 | 5.4 | 0.1 | 0.0 | 0.2 |
| 215.0 | A | 2.2 | 0.1 | 0.1 | 0.0 | 0.1 | 0.1 |
| 218.7 | A | 7.2 | 4.7 | 7.8 | 0.1 | 1.6 | 0.0 |
| 219.2 | A | 2.8 | 1.6 | 5.1 | 0.2 | 0.0 | 1.0 |
| 220.7 | A | 0.2 | 0.2 | 4.1 | 0.6 | 0.0 | 0.4 |
| 222.4 | A | 1.1 | 1.1 | 1.5 | 0.2 | 0.0 | 0.0 |
| 225.7 | A | 1.7 | 1.4 | 0.6 | 0.6 | 0.3 | 0.0 |
| 227.2 | A | 0.1 | 0.2 | 5.3 | 0.6 | 0.0 | 0.5 |
| 229.6 | A | 0.7 | 0.1 | 0.4 | 0.2 | 0.0 | 0.0 |
| 232.0 | A | 0.0 | 0.5 | 1.3 | 0.0 | 0.3 | 0.1 |
| 235.8 | A | 0.5 | 0.1 | 0.0 | 0.3 | 0.0 | 0.0 |
| 238.0 | A | 0.2 | 0.8 | 0.7 | 0.1 | 0.1 | 0.5 |
| 238.7 | A | 0.0 | 0.5 | 1.7 | 0.2 | 0.1 | 0.1 |
| 244.0 | A | 0.1 | 0.0 | 2.6 | 0.8 | 0.1 | 0.8 |
| 244.4 | A | 0.0 | 0.1 | 0.0 | 0.1 | 0.1 | 0.0 |
| 247.9 | A | 0.6 | 0.8 | 4.8 | 0.2 | 0.0 | 0.2 |
| 251.3 | A | 0.4 | 0.0 | 0.0 | 0.0 | 0.1 | 0.1 |
| 254.4 | A | 0.0 | 0.7 | 2.6 | 0.4 | 0.1 | 0.0 |
| 256.6 | A | 1.5 | 0.2 | 2.1 | 0.1 | 0.0 | 0.9 |
| 260.3 | A | 0.1 | 0.5 | 0.0 | 0.0 | 0.1 | 0.0 |
| 263.2 | A | 0.0 | 0.0 | 1.1 | 0.1 | 0.0 | 0.1 |
| 268.5 | A | 0.0 | 0.0 | 0.2 | 0.0 | 0.9 | 0.0 |
| 270.2 | A | 0.6 | 0.3 | 0.9 | 1.0 | 0.5 | 0.0 |
| 277.1 | A | 0.2 | 0.5 | 1.3 | 0.0 | 1.3 | 0.5 |
| 278.2 | A | 0.4 | 0.0 | 0.1 | 0.0 | 0.0 | 0.2 |
| 281.1 | A | 0.4 | 1.2 | 0.7 | 1.1 | 0.9 | 0.0 |
| 285.7 | A | 0.4 | 1.5 | 0.1 | 0.5 | 0.2 | 0.0 |
| 288.0 | A | 0.3 | 0.4 | 0.1 | 0.0 | 0.2 | 0.4 |
| 290.9 | A | 0.0 | 0.4 | 0.1 | 0.7 | 0.0 | 0.1 |
| 296.1 | A | 0.9 | 0.2 | 0.3 | 0.2 | 1.0 | 0.0 |
| 297.9 | A | 0.4 | 1.8 | 2.7 | 0.4 | 0.4 | 0.1 |
| 303.3 | A | 2.3 | 5.2 | 0.2 | 0.1 | 0.1 | 0.0 |
| 304.9 | A | 0.0 | 2.5 | 0.2 | 0.6 | 0.1 | 0.1 |
| 310.3 | A | 0.0 | 7.8 | 0.1 | 0.2 | 0.9 | 0.1 |
| 313.9 | A | 0.2 | 1.1 | 0.1 | 0.1 | 0.1 | 0.0 |
| 317.7 | A | 0.0 | 0.0 | 1.7 | 0.2 | 0.3 | 0.5 |
| 320.4 | A | 0.2 | 1.1 | 0.1 | 0.0 | 0.0 | 0.4 |
| 324.5 | A | 1.4 | 0.4 | 14.6 | 0.6 | 0.2 | 0.3 |
| 327.8 | A | 0.0 | 0.3 | 2.0 | 0.4 | 0.0 | 0.1 |
| 329.7 | A | 2.9 | 2.5 | 0.0 | 0.1 | 0.0 | 0.4 |
| 333.2 | A | 0.9 | 1.8 | 6.0 | 0.5 | 0.1 | 0.0 |
| 336.5 | A | 1.9 | 2.0 | 0.3 | 0.0 | 0.0 | 0.1 |
| 339.2 | A | 5.0 | 2.7 | 5.3 | 0.2 | 0.2 | 1.3 |
| 345.9 | A | 4.5 | 1.5 | 0.0 | 0.7 | 0.4 | 0.0 |
| 351.3 | A | 2.2 | 2.2 | 8.1 | 0.0 | 0.1 | 0.7 |
| 353.3 | A | 0.9 | 0.1 | 0.0 | 0.2 | 0.2 | 3.1 |
| 356.8 | A | 0.3 | 0.0 | 0.0 | 0.5 | 0.1 | 0.6 |
| 357.2 | A | 0.2 | 0.9 | 1.3 | 0.1 | 0.1 | 0.0 |
| 363.6 | A | 4.7 | 1.5 | 0.7 | 4.9 | 4.3 | 2.0 |
| 366.7 | A | 1.2 | 2.3 | 3.4 | 0.0 | 0.3 | 0.1 |
| 369.2 | A | 1.1 | 0.2 | 0.0 | 0.3 | 1.0 | 0.7 |
| 371.7 | A | 1.2 | 0.2 | 3.0 | 0.4 | 0.5 | 0.1 |
| 378.7 | A | 0.1 | 0.5 | 1.4 | 0.0 | 0.7 | 1.3 |
| 387.4 | A | 1.8 | 0.2 | 0.3 | 0.2 | 0.0 | 0.1 |
| 388.2 | A | 24.6 | 12.8 | 20.8 | 0.4 | 0.0 | 0.3 |
| 394.3 | A | 2.9 | 1.0 | 0.1 | 0.1 | 0.2 | 0.3 |
| 396.9 | A | 1.0 | 0.8 | 2.1 | 0.0 | 1.0 | 0.1 |
| 403.3 | A | 0.2 | 0.0 | 0.2 | 0.0 | 1.4 | 0.8 |
| 405.3 | A | 0.0 | 1.4 | 0.1 | 0.2 | 0.3 | 0.1 |
| 416.1 | A | 1.7 | 1.4 | 0.8 | 0.0 | 0.1 | 0.4 |
| 421.9 | A | 0.0 | 0.0 | 0.1 | 0.0 | 0.4 | 0.0 |
| 430.7 | A | 0.0 | 0.2 | 0.7 | 0.1 | 0.0 | 0.4 |
| 432.7 | A | 0.0 | 0.0 | 1.2 | 0.1 | 0.3 | 0.1 |
| 439.7 | A | 1.4 | 1.7 | 1.3 | 0.1 | 0.2 | 0.4 |
| 450.8 | A | 0.3 | 2.6 | 0.9 | 0.1 | 0.1 | 0.0 |
| 457.6 | A | 0.2 | 0.5 | 0.4 | 0.1 | 0.0 | 0.1 |
| 463.8 | A | 1.5 | 1.1 | 3.5 | 0.0 | 0.1 | 0.1 |
| 470.3 | A | 0.9 | 0.1 | 0.2 | 1.0 | 0.1 | 0.3 |
| 473.0 | A | 0.5 | 0.8 | 0.0 | 0.5 | 0.4 | 0.1 |
| 485.0 | A | 2.0 | 2.0 | 3.3 | 0.1 | 0.0 | 0.1 |
| 488.0 | A | 0.4 | 0.9 | 0.2 | 0.0 | 0.0 | 0.0 |
| 491.9 | A | 0.0 | 0.3 | 0.6 | 0.4 | 0.0 | 0.9 |
| 509.8 | A | 0.1 | 0.1 | 0.0 | 0.1 | 0.0 | 0.0 |
| 511.9 | A | 0.3 | 0.7 | 0.0 | 0.0 | 0.1 | 0.3 |
| 557.1 | A | 0.2 | 3.0 | 1.2 | 0.0 | 0.3 | 0.0 |
| 585.7 | A | 0.4 | 0.3 | 0.3 | 0.0 | 0.0 | 0.0 |

The polar modes' values are for transverse waves, and a geometry that makes a longitudinal or an oblique wave would shift them.

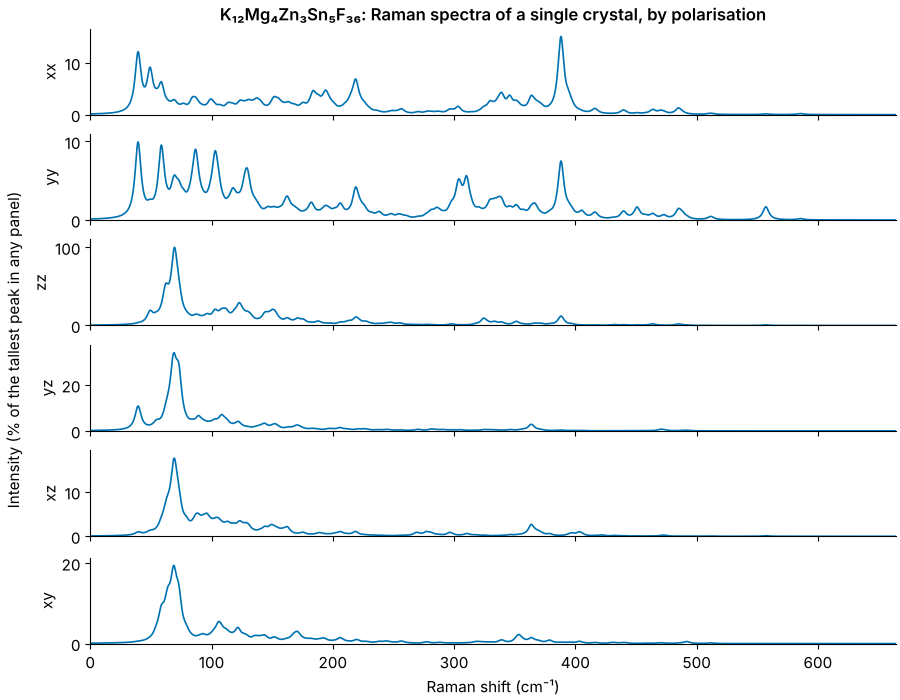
The Raman spectra of a single crystal of polymorph S57 of K12Mg4Zn3Sn5F36 at 532 nm and 300 K, with resonance left out. Each panel's two letters are the Cartesian axes along which the incoming and the scattered light are polarised, and each has its own scale. Lines are drawn 6 cm⁻¹ wide.
